# Adsorption of small molecules: MgCu2Se3O8, polymorph S2

The nominal charges in MgCu2Se3O8 are Mg +2, Cu +1, Se +4 and O -2.

## Set-up

The slabs are cut from polymorph S2, as DFT relaxed it. Its indices are those of the surface energies.

The adsorption energy is E = E_both − E_slab − E_molecule, which is negative where the molecule binds. It bears on how the crystal takes to air, and on its use as a sensor or a catalyst.

The face is (010), on its best cut. It is the upper side of the (010) slab, whose other side differs and isn't searched. It is in a slab of 56 atoms whose surface cell is 6.80 by 12.02 Å at 89.9°, with one molecule in it. The sites are searched in PET-MAD, an open machine-learned potential trained on r²SCAN, with the D3 dispersion correction added. In each try the molecule is turned at random, lowered at a random place until it touches, and relaxed together with 13 of the slab's atoms. Those over 4 Å under the top are held. Water is also started split, as OH and H. A molecule counts as split if its own bonds have changed. After each try the molecule is taken away and the face relaxed again. If that lies over 0.05 eV under the clean face, the molecule has also set off a change of the face, and E_slab is the changed face's energy. A try doesn't count if it gains over 6 eV, if it only swaps an H with the slab, or if the molecule or a piece of it ends over 4.5 Å from the slab.

## The search

PET-MAD returned −323.0679 eV for the clean slab, and the following for the molecules alone.

| Molecule | Energy (eV) | Bonds (Å) |
| --- | --- | --- |
| H₂O | −15.3019 | O–H 0.96, O–H 0.96 |
| CO₂ | −24.7570 | C–O 1.16, C–O 1.16 |
| CO | −16.0395 | O–C 1.13 |
| NH₃ | −20.7768 | N–H 1.01, N–H 1.01, N–H 1.01 |

### H₂O

The contacts are the shortest distance from each of the molecule's elements to the slab, and name the molecule's atom first. The height is its mean above the face's outermost atom.

| Started | Ended | Energy (eV) | E_slab (eV) | Adsorption energy (eV) | Its bonds (Å) | Closest contacts (Å) | Height (Å) | Face's largest move (Å) | Counts |
| --- | --- | --- | --- | --- | --- | --- | --- | --- | --- |
| whole | whole | −339.7381 | −323.0679 | −1.368 | O–H 0.96, O–H 0.99 | H–O 1.66, O–Mg 2.02 | 0.14 | 1.30 | yes |
| whole | whole | −339.7378 | −323.0679 | −1.368 | O–H 0.96, O–H 0.99 | H–O 1.67, O–Mg 2.03 | 0.17 | 1.32 | yes |
| whole | whole | −339.7202 | −323.0679 | −1.350 | O–H 0.96, O–H 1.00 | H–O 1.63, O–Mg 1.99 | −0.74 | 1.23 | yes |
| whole | whole | −339.5742 | −323.0679 | −1.204 | O–H 0.96, O–H 0.97 | O–Mg 2.10, H–O 2.33 | −1.57 | 0.94 | yes |
| whole | whole | −339.5651 | −323.0679 | −1.195 | O–H 0.96, O–H 0.97 | O–Mg 2.10, H–O 2.35 | −2.28 | 0.25 | yes |
| whole | whole | −339.5644 | −323.0679 | −1.195 | O–H 0.96, O–H 0.97 | O–Mg 2.10, H–O 2.35 | −2.31 | 0.22 | yes |
| whole | whole | −339.5629 | −323.0679 | −1.193 | O–H 0.96, O–H 0.97 | O–Mg 2.10, H–O 2.33 | −2.00 | 0.50 | yes |
| whole | whole | −339.5626 | −323.0679 | −1.193 | O–H 0.96, O–H 0.97 | O–Mg 2.11, H–O 2.34 | −2.07 | 0.41 | yes |
| split | whole | −339.5621 | −323.0679 | −1.192 | O–H 0.96, O–H 0.97 | O–Mg 2.10, H–O 2.31 | −1.97 | 0.51 | yes, though still falling |
| split | whole | −339.4710 | −323.0679 | −1.101 | O–H 0.96, O–H 0.97 | O–Mg 2.11, H–O 2.19 | −2.93 | 0.25 | yes |
| split | whole | −339.4262 | −323.0679 | −1.056 | O–H 0.96, O–H 0.96 | O–Mg 2.10, H–O 2.44 | −2.21 | 0.57 | yes |
| split | whole | −339.1569 | −323.0679 | −0.787 | O–H 0.96, O–H 0.96 | O–Mg 2.14, H–O 2.53 | −2.15 | 0.54 | yes |
| split | whole | −339.0433 | −323.0679 | −0.673 | O–H 0.96, O–H 0.98 | H–O 1.84, O–O 2.76 | −0.62 | 1.31 | yes |
| whole | whole | −338.9023 | −323.0679 | −0.532 | O–H 0.96, O–H 0.97 | H–O 2.11, O–O 2.96 | 0.66 | 1.22 | yes |
| split | whole | −338.8788 | −323.0679 | −0.509 | O–H 0.96, O–H 0.97 | O–Mg 2.11, H–O 2.26 | −0.59 | 0.78 | yes, though still falling |
| whole | whole | −338.7490 | −323.0679 | −0.379 | O–H 0.96, O–H 0.97 | H–O 2.01, O–O 2.83 | −1.24 | 0.13 | yes |
| whole | whole | −338.7311 | −323.0679 | −0.361 | O–H 0.96, O–H 0.97 | H–O 1.95, O–O 2.89 | 2.24 | 1.29 | yes |
| whole | whole | −338.6383 | −323.0679 | −0.268 | O–H 0.96, O–H 0.96 | H–O 2.23, O–O 2.93 | 2.37 | 1.15 | yes |
| whole | whole | −338.6111 | −323.0679 | −0.241 | O–H 0.96, O–H 0.97 | H–O 1.99, O–O 2.96 | 2.52 | 0.65 | yes |
| whole | whole | −338.5964 | −323.0679 | −0.227 | O–H 0.96, O–H 0.97 | H–O 1.96, O–O 2.87 | 1.38 | 0.38 | yes |
| split | whole | −338.4561 | −323.0679 | −0.086 | O–H 0.96, O–H 0.97 | H–O 3.17, O–O 4.13 | 3.58 | 0.93 | yes, though still falling |
| split | split | −337.2342 | −323.0679 | 1.136 | O–H 0.96 | H–O 0.97, O–Mg 1.93 | −1.51 | 1.95 | yes |
| split | split | −335.6938 | −323.0679 | 2.676 | O–H 1.01 | O–O 1.46, H–Se 1.50 | −0.37 | 1.93 | yes |
| split | split | −335.5195 | −323.0679 | 2.850 | O–H 1.03 | O–O 1.46, H–Se 1.51 | 0.57 | 3.23 | yes |
| split | split | −335.4699 | −323.0679 | 2.900 | O–H 0.97 | O–O 1.45, H–Se 1.52 | 0.77 | 4.33 | yes, though still falling |
| split | split | −335.1054 | −323.0679 | 3.264 | O–H 0.96 | H–Se 1.68, O–Mg 1.96 | −2.28 | 0.56 | yes |
| split | split | −334.3369 | −323.0679 | 4.033 | H–H 0.74 | O–O 1.47, H–Se 2.98 | −2.07 | 1.23 | yes |
| split | split | −333.2948 | −323.0679 | 5.075 | O–H 1.05 | H–O 1.57, O–Se 2.10 | −2.44 | 0.26 | yes, though still falling |

### CO₂

| Started | Ended | Energy (eV) | E_slab (eV) | Adsorption energy (eV) | Its bonds (Å) | Closest contacts (Å) | Height (Å) | Face's largest move (Å) | Counts |
| --- | --- | --- | --- | --- | --- | --- | --- | --- | --- |
| whole | whole | −348.6259 | −323.0679 | −0.801 | C–O 1.15, C–O 1.17 | O–Mg 2.27, C–O 2.76 | −0.69 | 1.41 | yes |
| whole | whole | −348.5906 | −323.0679 | −0.766 | C–O 1.15, C–O 1.17 | O–Mg 2.27, C–O 2.89 | −1.76 | 0.27 | yes |
| whole | whole | −348.5902 | −323.0679 | −0.765 | C–O 1.15, C–O 1.17 | O–Mg 2.27, C–O 2.88 | −1.77 | 0.23 | yes |
| whole | whole | −348.5490 | −323.0679 | −0.724 | C–O 1.15, C–O 1.17 | O–Mg 2.28, C–O 2.88 | −0.30 | 1.48 | yes |
| whole | whole | −348.5135 | −323.0679 | −0.689 | C–O 1.15, C–O 1.17 | O–Mg 2.19, C–O 3.04 | 0.10 | 0.68 | yes |
| whole | whole | −348.5116 | −323.0679 | −0.687 | C–O 1.15, C–O 1.17 | O–Mg 2.18, C–O 2.72 | 1.28 | 1.70 | yes |
| whole | whole | −348.4310 | −323.0679 | −0.606 | C–O 1.15, C–O 1.17 | O–Mg 2.46, C–O 2.93 | −1.04 | 0.21 | yes |
| whole | whole | −348.4144 | −323.0679 | −0.590 | C–O 1.16, C–O 1.16 | O–Mg 2.62, C–O 3.38 | −1.75 | 0.18 | yes |
| whole | whole | −348.2394 | −323.0679 | −0.415 | C–O 1.16, C–O 1.16 | C–O 2.70, O–O 2.89 | 1.75 | 1.46 | yes |
| whole | whole | −348.2193 | −323.0679 | −0.394 | C–O 1.16, C–O 1.16 | C–O 2.78, O–O 3.03 | 2.02 | 1.44 | yes |
| whole | whole | −348.1993 | −323.0679 | −0.374 | C–O 1.16, C–O 1.16 | C–O 3.07, O–O 3.14 | 2.83 | 1.53 | yes |
| whole | whole | −348.1780 | −323.0679 | −0.353 | C–O 1.16, C–O 1.16 | C–O 2.92, O–O 3.06 | 2.67 | 1.52 | yes |
| whole | whole | −348.1538 | −323.0679 | −0.329 | C–O 1.16, C–O 1.16 | C–O 2.94, O–O 3.10 | 2.92 | 0.57 | yes |
| whole | whole | −348.1256 | −323.0679 | −0.301 | C–O 1.16, C–O 1.16 | O–Se 3.13, C–O 3.23 | 2.32 | 0.27 | yes |

### CO

| Started | Ended | Energy (eV) | E_slab (eV) | Adsorption energy (eV) | Its bonds (Å) | Closest contacts (Å) | Height (Å) | Face's largest move (Å) | Counts |
| --- | --- | --- | --- | --- | --- | --- | --- | --- | --- |
| whole | whole | −339.6534 | −323.0679 | −0.546 | O–C 1.12 | C–Mg 2.38, O–Mg 2.91 | −2.27 | 0.13 | yes |
| whole | whole | −339.6432 | −323.0679 | −0.536 | O–C 1.12 | C–Mg 2.40, O–O 3.17 | −0.43 | 1.37 | yes |
| whole | whole | −339.6431 | −323.0679 | −0.536 | O–C 1.12 | C–Mg 2.41, O–O 3.26 | −1.84 | 0.21 | yes |
| whole | whole | −339.5438 | −323.0679 | −0.436 | O–C 1.13 | O–Mg 2.36, C–Mg 2.70 | −2.00 | 0.54 | yes |
| whole | whole | −339.5020 | −323.0679 | −0.395 | O–C 1.12 | C–Mg 2.40, O–O 3.42 | −0.34 | 0.81 | yes |
| whole | whole | −339.4554 | −323.0679 | −0.348 | O–C 1.12 | C–Mg 2.48, O–O 3.34 | −1.42 | 0.39 | yes |
| whole | whole | −339.3278 | −323.0679 | −0.220 | O–C 1.12 | C–O 3.18, O–O 3.38 | −0.91 | 0.07 | yes |
| whole | whole | −339.3107 | −323.0679 | −0.203 | O–C 1.13 | C–O 3.14, O–O 3.15 | −0.66 | 0.34 | yes |
| whole | whole | −339.2555 | −323.0679 | −0.148 | O–C 1.13 | C–O 3.53, O–O 4.12 | 3.52 | 1.36 | yes |
| whole | whole | −339.2552 | −323.0679 | −0.148 | O–C 1.13 | C–O 3.06, O–O 3.21 | 1.33 | 0.09 | yes |
| whole | whole | −339.2551 | −323.0679 | −0.148 | O–C 1.13 | C–O 3.25, O–O 3.38 | 3.16 | 1.44 | yes |
| whole | whole | −339.2415 | −323.0679 | −0.134 | O–C 1.13 | C–O 3.16, O–O 3.33 | 0.31 | 0.09 | yes |
| whole | whole | −339.2372 | −323.0679 | −0.130 | O–C 1.13 | C–O 3.08, O–O 3.32 | 2.55 | 1.45 | yes |
| whole | whole | −339.2336 | −323.0679 | −0.126 | O–C 1.13 | C–O 3.46, O–O 4.14 | 3.57 | 1.42 | yes |

### NH₃

| Started | Ended | Energy (eV) | E_slab (eV) | Adsorption energy (eV) | Its bonds (Å) | Closest contacts (Å) | Height (Å) | Face's largest move (Å) | Counts |
| --- | --- | --- | --- | --- | --- | --- | --- | --- | --- |
| whole | whole | −345.1761 | −323.0679 | −1.331 | N–H 1.01, N–H 1.01, N–H 1.02 | N–Mg 2.19, H–O 2.43 | −2.38 | 0.35 | yes |
| whole | whole | −345.1717 | −323.0679 | −1.327 | N–H 1.01, N–H 1.01, N–H 1.02 | N–Mg 2.17, H–O 2.38 | −1.13 | 1.41 | yes |
| whole | whole | −345.1157 | −323.0679 | −1.271 | N–H 1.01, N–H 1.01, N–H 1.02 | H–O 1.91, N–Mg 2.15 | 0.57 | 1.58 | yes |
| whole | whole | −345.1148 | −323.0679 | −1.270 | N–H 1.01, N–H 1.01, N–H 1.02 | H–O 1.92, N–Mg 2.15 | 0.55 | 1.55 | yes |
| whole | whole | −344.7749 | −323.0679 | −0.930 | N–H 1.01, N–H 1.01, N–H 1.01 | N–Mg 2.21, H–Mg 2.71 | −1.94 | 0.57 | yes |
| whole | whole | −344.5158 | −323.0679 | −0.671 | N–H 1.01, N–H 1.01, N–H 1.02 | H–O 2.25, N–Se 2.89 | −0.60 | 1.21 | yes |
| whole | whole | −344.4455 | −323.0679 | −0.601 | N–H 1.01, N–H 1.01, N–H 1.02 | H–O 2.20, N–Se 3.06 | −1.80 | 0.18 | yes |
| whole | whole | −344.4039 | −323.0679 | −0.559 | N–H 1.01, N–H 1.01, N–H 1.01 | N–Mg 2.25, H–O 2.49 | −0.26 | 0.84 | yes |
| whole | whole | −344.0669 | −323.0679 | −0.222 | N–H 1.01, N–H 1.01, N–H 1.01 | H–O 2.49, N–O 3.28 | 2.26 | 1.32 | yes |
| whole | whole | −344.0570 | −323.0679 | −0.212 | N–H 1.01, N–H 1.01, N–H 1.01 | H–O 2.42, N–O 3.39 | 3.25 | 1.24 | yes |
| whole | whole | −344.0341 | −323.0679 | −0.189 | N–H 1.01, N–H 1.01, N–H 1.01 | H–O 2.27, N–O 3.14 | 2.58 | 1.41 | yes |
| whole | whole | −344.0028 | −323.0679 | −0.158 | N–H 1.01, N–H 1.01, N–H 1.02 | H–O 2.55, N–O 3.52 | 3.23 | 0.80 | yes |
| whole | whole | −343.9983 | −323.0679 | −0.154 | N–H 1.01, N–H 1.01, N–H 1.01 | H–O 2.64, N–O 3.41 | 2.56 | 1.18 | yes |
| whole | whole | −343.9870 | −323.0679 | −0.142 | N–H 1.01, N–H 1.01, N–H 1.01 | H–O 2.98, N–O 3.67 | 3.04 | 1.23 | yes |

For the most strongly bound try, H₂O, E = −339.7381 − (−323.0679) − (−15.3019) = −1.368 eV. The whole search took 10 minutes on a machine with 60 CPU cores.

## The check in DFT

These lowest tries are run as they are in r²SCAN+rVV10, with a dipole correction, a 600 eV cutoff and a 2×2×1 mesh. Forces remain, since DFT relaxes nothing here and the held atoms never moved. For the clean slab VASP printed:

```
       N       E                     dE             d eps       ncg     rms          rms(c)
DAV:   1    -0.508776189509E+03   -0.50878E+03   -0.96027E+00  2424   0.192E+01    0.805E+00
DAV:   2    -0.508598525119E+03    0.17766E+00   -0.48806E+00  2064   0.190E+01    0.460E+00
DAV:   3    -0.508492524067E+03    0.10600E+00   -0.87066E-01  2368   0.789E+00    0.148E+00
DAV:   4    -0.508499157896E+03   -0.66338E-02   -0.16254E-01  3136   0.283E+00    0.101E+00
DAV:   5    -0.508499836281E+03   -0.67839E-03   -0.30130E-02  2640   0.104E+00    0.395E-01
DAV:   6    -0.508500746909E+03   -0.91063E-03   -0.10400E-02  2600   0.764E-01    0.271E-01
DAV:   7    -0.508500792420E+03   -0.45511E-04   -0.37254E-03  2192   0.477E-01    0.170E-01
DAV:   8    -0.508501013318E+03   -0.22090E-03   -0.21049E-03  2696   0.162E-01    0.932E-02
DAV:   9    -0.508501080793E+03   -0.67475E-04   -0.18135E-04  1728   0.979E-02    0.465E-02
DAV:  10    -0.508501146264E+03   -0.65471E-04   -0.95510E-05  1576   0.688E-02    0.202E-02
DAV:  11    -0.508501217457E+03   -0.71193E-04   -0.46943E-05  1392   0.406E-02    0.111E-02
DAV:  12    -0.508501282269E+03   -0.64812E-04   -0.31512E-05  1472   0.290E-02    0.593E-03
DAV:  13    -0.508501333414E+03   -0.51145E-04   -0.23740E-05  1416   0.208E-02
   1 F= -.50850133E+03 E0= -.50850133E+03  d E =-.231290E-22

  FREE ENERGIE OF THE ION-ELECTRON SYSTEM (eV)
  ---------------------------------------------------
  free  energy   TOTEN  =      -508.50133341 eV

  energy  without entropy=     -508.50133341  energy(sigma->0) =     -508.50133341

 dipolmoment           0.000000      0.000000      0.451140 electrons x Angstroem
```

With H₂O:

```
       N       E                     dE             d eps       ncg     rms          rms(c)
DAV:   1    -0.525188866666E+03   -0.52519E+03   -0.91880E+00  2552   0.178E+01    0.713E+00
DAV:   2    -0.525054822193E+03    0.13404E+00   -0.34834E+00  2208   0.150E+01    0.394E+00
DAV:   3    -0.524977417502E+03    0.77405E-01   -0.63702E-01  2512   0.700E+00    0.133E+00
DAV:   4    -0.524983037664E+03   -0.56202E-02   -0.13707E-01  3256   0.250E+00    0.928E-01
DAV:   5    -0.524983103478E+03   -0.65814E-04   -0.24317E-02  2744   0.996E-01    0.329E-01
DAV:   6    -0.524984233647E+03   -0.11302E-02   -0.10672E-02  2680   0.580E-01    0.226E-01
DAV:   7    -0.524984306738E+03   -0.73091E-04   -0.30979E-03  2408   0.420E-01    0.152E-01
DAV:   8    -0.524984451000E+03   -0.14426E-03   -0.15217E-03  2600   0.163E-01    0.651E-02
DAV:   9    -0.524984496272E+03   -0.45272E-04   -0.20766E-04  1888   0.892E-02
   1 F= -.52498450E+03 E0= -.52498450E+03  d E =-.178226E-11

  FREE ENERGIE OF THE ION-ELECTRON SYSTEM (eV)
  ---------------------------------------------------
  free  energy   TOTEN  =      -524.98449627 eV

  energy  without entropy=     -524.98449627  energy(sigma->0) =     -524.98449627

 dipolmoment           0.000000      0.000000     -0.077019 electrons x Angstroem

 POSITION                                       TOTAL-FORCE (eV/Angst)
 -----------------------------------------------------------------------------------
      1.54331     11.56008     18.33053         0.099626     -0.048435     -0.019850
      0.06955     11.49910     18.86860        -0.045078     -0.010307      0.032458
      0.79611      1.75961      7.50095        -0.144613      0.182546     -0.107446
      6.70252      4.16811      8.21974        -0.040110     -0.043704     -0.123888
      5.07844      2.06683      8.38802        -0.041809      0.042587      0.044780
      2.00295      6.45032      8.85860         0.013057      0.019555      0.052771
      3.35990     11.12841      9.82566         0.167645      0.040898      0.064060
      2.07519      8.85461      9.82438         0.091256      0.046100      0.033623
      3.00850      4.29030     10.63211         0.044026      0.073928     -0.137581
      2.60063      1.64463     10.71005         0.223505      0.103122     -0.012219
      1.54331      6.76162     11.42468         0.173170      0.176850     -0.180390
      1.59476     10.96350     11.57516        -0.355006      0.004658      0.221588
      0.80089      3.31547     11.62949        -0.140829     -0.151187      0.579821
      6.01732      8.70870     11.88184        -0.236344     -0.007189     -0.405605
      5.22346      1.06068     11.93617        -0.297649     -0.119020     -0.533996
      5.27491      5.26255     12.08666        -0.267894      0.157148     -0.335175
      4.21758     10.37955     12.80128        -0.085812      0.196005     -0.108367
      3.81076      7.74144     12.88183         0.004177     -0.152649     -0.270310
      2.55179      0.68912     13.47210         0.134034     -0.036318      0.115880
      2.47661      5.31874     13.61917         0.139549      0.102540     -0.509252
      5.47199      3.08285     13.64215        -0.001890      0.031493      0.136328
      5.71155      0.59808     14.45492        -0.020179     -0.108622      0.535774
      1.89400      2.97086     14.67729         0.180730     -0.711824     -0.060630
      5.58247      5.52807     14.69523        -0.179731      0.034659      0.155817
      2.24230      9.71080     14.97770        -0.195516     -0.013202     -0.005569
      0.48090      7.80000     15.25651         0.090650      0.402440     -0.060114
      6.61333     10.30565     15.75342        -0.021556     -0.028702     -0.135242
      1.66083      0.65772     15.91668        -0.135013     -0.073765      0.185757
      1.56342      5.09940     16.10180        -0.069201     -0.003653      0.064464
      3.88433      7.60433     16.51702        -0.030424      0.023721      0.043404
      4.90318     12.00778     17.36154         0.073295      0.071215      0.007831
      5.28615      9.31298     18.04465         0.048222      0.117601      0.021096
      6.04578      6.76196     17.81237         0.037382      0.078665      0.094979
      2.89949     10.59584     18.34010        -0.089053     -0.013703      0.041556
      0.63731     11.94364     18.23344        -0.044181      0.069327      0.065323
      3.40183      0.00000     11.75567         0.128232      0.257159      0.250149
      3.40911      6.01209     11.75567        -0.628269     -0.592454      1.248815
      6.61749      0.17843     16.39571         0.032242     -0.044113     -0.195252
      6.77139      6.13889     16.14581         0.019142     -0.042578     -0.105520
      1.82375      4.44913      8.98881         0.006443      0.094806      0.026525
      1.66166      1.81894      9.10343         0.059961     -0.065919      0.049882
      6.68059      3.71500     10.07023         0.175453      0.001009     -0.028792
      5.35985      1.64717     10.14605        -0.050929     -0.071832      0.023909
      1.66216     10.23847     13.30092        -0.098644     -0.151966     -0.188204
      6.71555      8.25197     13.53473        -0.079258      0.061541     -0.246667
      5.41102     10.34715     14.28104         0.212022     -0.112652     -0.119237
      4.36471      7.75579     14.70725        -0.239113      0.161109     -0.105639
      6.21883      2.74214      7.31871         0.204602     -0.148594      0.147417
      1.03072      7.28164      9.92060        -0.052393     -0.170153     -0.016288
      1.77859     10.61072      9.90329        -0.205038     -0.018247     -0.070431
      2.49285      3.05556     11.71089        -0.082831      0.302660     -0.060236
      4.32537      8.96861     11.80044         1.171496     -0.095038     -0.018992
      6.29415      1.54124     13.19467         0.161333      0.143897     -0.055606
      6.26000      4.80334     13.33202         0.130110     -0.323622     -0.124638
      2.82466      1.34219     14.98613        -0.265693      0.627498     -0.370386
      2.73246      4.53994     15.05748         0.422445      0.106248      0.475484
      1.09176      9.19636     16.09426         0.048221     -0.131473      0.092894
      4.64202      7.64887     18.03150        -0.176339     -0.155120     -0.017838
      4.06481     10.57083     17.18984         0.028368     -0.084942     -0.083025
 -----------------------------------------------------------------------------------
    total drift:                               -0.083931     -0.030999      0.054142
```

For H₂O alone:

```
  FREE ENERGIE OF THE ION-ELECTRON SYSTEM (eV)
  ---------------------------------------------------
  free  energy   TOTEN  =       -15.06444121 eV

  energy  without entropy=      -15.06444121  energy(sigma->0) =      -15.06444121
```

So E = −524.9845 − (−508.5013) − (−15.0644) = −1.419 eV, against PET-MAD's −1.368. The largest force on the molecule's atoms is 0.11 eV/Å.

With NH₃:

```
       N       E                     dE             d eps       ncg     rms          rms(c)
DAV:   1    -0.530167171270E+03   -0.53017E+03   -0.90305E+00  2552   0.178E+01    0.703E+00
DAV:   2    -0.530048197910E+03    0.11897E+00   -0.33111E+00  2232   0.144E+01    0.385E+00
DAV:   3    -0.529971279128E+03    0.76919E-01   -0.58511E-01  2464   0.688E+00    0.128E+00
DAV:   4    -0.529977053296E+03   -0.57742E-02   -0.13348E-01  3296   0.244E+00    0.911E-01
DAV:   5    -0.529977091389E+03   -0.38093E-04   -0.24608E-02  2712   0.100E+00    0.307E-01
DAV:   6    -0.529978090022E+03   -0.99863E-03   -0.99391E-03  3048   0.545E-01    0.209E-01
DAV:   7    -0.529978086333E+03    0.36893E-05   -0.21839E-03  2336   0.362E-01    0.135E-01
DAV:   8    -0.529978170482E+03   -0.84149E-04   -0.10880E-03  2504   0.151E-01    0.546E-02
DAV:   9    -0.529978222966E+03   -0.52484E-04   -0.13591E-04  1672   0.755E-02
   1 F= -.52997822E+03 E0= -.52997822E+03  d E =-.667607E-20

  FREE ENERGIE OF THE ION-ELECTRON SYSTEM (eV)
  ---------------------------------------------------
  free  energy   TOTEN  =      -529.97822297 eV

  energy  without entropy=     -529.97822297  energy(sigma->0) =     -529.97822297

 dipolmoment           0.000000      0.000000      0.322207 electrons x Angstroem

 POSITION                                       TOTAL-FORCE (eV/Angst)
 -----------------------------------------------------------------------------------
      5.78594      2.59591     17.64471        -0.034236     -0.007397      0.117882
      0.34854      3.03971     16.85745         0.109686      0.033762      0.019387
      5.75938      2.94474     16.04872        -0.069624      0.022132     -0.087031
      6.30168      2.49061     16.77843         0.009538     -0.091173     -0.037418
      0.79611      1.75961      7.50095        -0.148518      0.185801     -0.103774
      6.70252      4.16811      8.21974        -0.041827     -0.050225     -0.120863
      5.07844      2.06683      8.38802        -0.043805      0.041694      0.053715
      2.00295      6.45032      8.85860         0.022435     -0.000105      0.043105
      3.35990     11.12841      9.82566         0.174743      0.065223      0.055904
      2.07519      8.85461      9.82438         0.078845      0.029521      0.024309
      3.00850      4.29030     10.63211         0.036767      0.055099     -0.112615
      2.60063      1.64463     10.71005         0.231563      0.115947      0.015141
      1.54331      6.76162     11.42468         0.172992      0.149005     -0.191880
      1.59476     10.96350     11.57516        -0.354263      0.033048      0.188691
      0.80089      3.31547     11.62949        -0.157852     -0.173741      0.602673
      6.01732      8.70870     11.88184        -0.217932     -0.010233     -0.426252
      5.22346      1.06068     11.93617        -0.242649     -0.071251     -0.461884
      5.27491      5.26255     12.08666        -0.256694      0.104372     -0.330144
      4.21758     10.37955     12.80128        -0.081707      0.221988     -0.107239
      3.81076      7.74144     12.88183         0.027697     -0.144561     -0.330966
      2.55179      0.68912     13.47210        -0.013182      0.027970      0.306018
      2.47661      5.31874     13.61917         0.143086      0.015508     -0.349375
      5.47199      3.08285     13.64215        -0.064765     -0.035537      0.246451
      5.71155      0.59808     14.45492        -0.186515     -0.020024      0.024627
      1.89400      2.97086     14.67729         0.083956     -0.920713     -0.070544
      5.58247      5.52807     14.69523        -0.134296     -0.177326      0.024534
      2.24230      9.71080     14.97770         0.041506      0.001222     -0.043625
      0.48090      7.80000     15.25651         0.115091      0.840664      0.191891
      6.64826     10.38887     15.71457        -0.018658     -0.062652     -0.076948
      1.72898      0.62015     15.98135        -0.127285     -0.002187      0.076608
      1.52937      5.04491     16.09748        -0.052315     -0.004183      0.061453
      3.82161      7.49262     16.47289        -0.020403      0.020307      0.066556
      5.35798     11.88851     17.70643         0.058754      0.076197     -0.060997
      5.43568      9.08007     17.88239         0.123158      0.118218     -0.018149
      5.90527      6.50124     17.80431         0.054504      0.050300      0.050648
      3.57047     10.66552     19.21234        -0.182252     -0.028455      0.071597
      3.40183      0.00000     11.75567         0.116734      0.152824      0.225645
      3.40911      6.01209     11.75567        -0.609905     -0.502078      1.232561
      6.57963      0.37805     16.29108         0.032036     -0.066013     -0.071319
      6.77182      6.15407     16.14520         0.003560     -0.025984     -0.069571
      1.82375      4.44913      8.98881         0.004907      0.104795      0.021518
      1.66166      1.81894      9.10343         0.058835     -0.066319      0.044093
      6.68059      3.71500     10.07023         0.171492      0.005124     -0.036206
      5.35985      1.64717     10.14605        -0.049762     -0.069400      0.009645
      1.66216     10.23847     13.30092        -0.091456     -0.190941     -0.161583
      6.71555      8.25197     13.53473        -0.084895      0.054669     -0.190309
      5.41102     10.34715     14.28104         0.200973     -0.142405     -0.037072
      4.36471      7.75579     14.70725        -0.308200      0.198494     -0.110356
      6.21883      2.74214      7.31871         0.211048     -0.145099      0.145521
      1.03072      7.28164      9.92060        -0.053471     -0.134533      0.012824
      1.77859     10.61072      9.90329        -0.216396     -0.026928     -0.039035
      2.49285      3.05556     11.71089        -0.068498      0.304401     -0.111892
      4.32537      8.96861     11.80044         1.153312     -0.110411     -0.016670
      6.29415      1.54124     13.19467         0.100894      0.038957     -0.285416
      6.26000      4.80334     13.33202         0.160677     -0.019885     -0.153421
      2.82466      1.34219     14.98613        -0.053513      0.310090     -0.160473
      2.73246      4.53994     15.05748         0.307207      0.298106      0.428873
      1.07574      9.23845     16.08841         0.080846     -0.131697      0.015078
      4.59895      7.54624     17.98484        -0.172593     -0.146966      0.042186
      4.20633     10.66601     17.73619         0.070623     -0.097013     -0.046103
 -----------------------------------------------------------------------------------
    total drift:                               -0.041477     -0.054960      0.039437
```

For NH₃ alone:

```
  FREE ENERGIE OF THE ION-ELECTRON SYSTEM (eV)
  ---------------------------------------------------
  free  energy   TOTEN  =       -20.19720939 eV

  energy  without entropy=      -20.19720939  energy(sigma->0) =      -20.19720939
```

So E = −529.9782 − (−508.5013) − (−20.1972) = −1.280 eV, against PET-MAD's −1.331. The largest force on the molecule's atoms is 0.12 eV/Å.

With CO₂:

```
       N       E                     dE             d eps       ncg     rms          rms(c)
DAV:   1    -0.534615373079E+03   -0.53462E+03   -0.96096E+00  2504   0.186E+01    0.760E+00
DAV:   2    -0.534459867210E+03    0.15551E+00   -0.42485E+00  2232   0.168E+01    0.429E+00
DAV:   3    -0.534369345419E+03    0.90522E-01   -0.78352E-01  2544   0.736E+00    0.142E+00
DAV:   4    -0.534375112986E+03   -0.57676E-02   -0.15017E-01  3280   0.262E+00    0.974E-01
DAV:   5    -0.534375457594E+03   -0.34461E-03   -0.27849E-02  2744   0.102E+00    0.371E-01
DAV:   6    -0.534376404579E+03   -0.94699E-03   -0.99593E-03  2720   0.673E-01    0.258E-01
DAV:   7    -0.534376516203E+03   -0.11162E-03   -0.42797E-03  2400   0.450E-01    0.167E-01
DAV:   8    -0.534376680180E+03   -0.16398E-03   -0.19299E-03  2744   0.168E-01    0.790E-02
DAV:   9    -0.534376731101E+03   -0.50920E-04   -0.19074E-04  1880   0.810E-02
   1 F= -.53437673E+03 E0= -.53437673E+03  d E =-.312634E-19

  FREE ENERGIE OF THE ION-ELECTRON SYSTEM (eV)
  ---------------------------------------------------
  free  energy   TOTEN  =      -534.37673110 eV

  energy  without entropy=     -534.37673110  energy(sigma->0) =     -534.37673110

 dipolmoment           0.000000      0.000000      0.133361 electrons x Angstroem

 POSITION                                       TOTAL-FORCE (eV/Angst)
 -----------------------------------------------------------------------------------
      5.17931      2.63885     17.49266        -0.020736      0.040402     -0.085443
      0.79611      1.75961      7.50095        -0.147513      0.183546     -0.106319
      6.70252      4.16811      8.21974        -0.042408     -0.048317     -0.122047
      5.07844      2.06683      8.38802        -0.045127      0.040695      0.052975
      2.00295      6.45032      8.85860         0.019219      0.008495      0.045167
      3.35990     11.12841      9.82566         0.172332      0.057421      0.061592
      2.07519      8.85461      9.82438         0.087188      0.048314      0.028746
      3.00850      4.29030     10.63211         0.035718      0.055348     -0.129506
      2.60063      1.64463     10.71005         0.231971      0.094594      0.001339
      1.54331      6.76162     11.42468         0.167888      0.169028     -0.196563
      1.59476     10.96350     11.57516        -0.352208      0.026884      0.216462
      0.80089      3.31547     11.62949        -0.157605     -0.185418      0.593337
      6.01732      8.70870     11.88184        -0.221351     -0.005479     -0.409374
      5.22346      1.06068     11.93617        -0.252020     -0.110087     -0.433808
      5.27491      5.26255     12.08666        -0.268549      0.130188     -0.348537
      4.21758     10.37955     12.80128        -0.105610      0.226624     -0.121141
      3.81076      7.74144     12.88183         0.024634     -0.128646     -0.333421
      2.55179      0.68912     13.47210         0.055852     -0.014818      0.289237
      2.47661      5.31874     13.61917         0.135620      0.072413     -0.524781
      5.47199      3.08285     13.64215        -0.009309     -0.151409      0.142944
      5.71155      0.59808     14.45492        -0.194471     -0.098935      0.302611
      1.89400      2.97086     14.67729         0.203423     -0.967218     -0.095477
      5.58247      5.52807     14.69523        -0.148736     -0.068308      0.045071
      2.24230      9.71080     14.97770         0.117994     -0.048507     -0.050482
      0.48090      7.80000     15.25651         0.094593      0.621454      0.087266
      6.67052     10.34503     15.72748        -0.076873     -0.032336     -0.058629
      1.68958      0.65583     15.95739        -0.142821     -0.067445      0.171167
      1.55838      5.08266     16.09764        -0.107550      0.043719      0.095510
      3.78976      7.55945     16.47697        -0.001079      0.009905      0.069531
      5.17812     11.90381     17.51359         0.023357      0.039728      0.048198
      5.34778      9.15820     17.93461         0.095361      0.111996      0.007353
      5.89251      6.56922     17.78398         0.030325      0.071256      0.061486
      2.95859     10.56331     18.16593        -0.058774     -0.022213     -0.001171
      6.19357      2.36173     16.98191         0.256626     -0.127859     -0.083411
      4.18183      2.96838     17.96205        -0.193233      0.043416      0.106711
      3.40183      0.00000     11.75567         0.118539      0.184867      0.212974
      3.40911      6.01209     11.75567        -0.623137     -0.557511      1.271111
      6.61269      0.26028     16.24664         0.027329      0.017776     -0.065834
      6.77761      6.14232     16.14210         0.012242     -0.052148     -0.091429
      1.82375      4.44913      8.98881         0.007282      0.101824      0.025948
      1.66166      1.81894      9.10343         0.059393     -0.067453      0.046055
      6.68059      3.71500     10.07023         0.173032      0.007838     -0.028595
      5.35985      1.64717     10.14605        -0.049570     -0.065882      0.009016
      1.66216     10.23847     13.30092        -0.112691     -0.192901     -0.149401
      6.71555      8.25197     13.53473        -0.074812      0.058234     -0.169791
      5.41102     10.34715     14.28104         0.259872     -0.207093     -0.028872
      4.36471      7.75579     14.70725        -0.284553      0.133657     -0.144626
      6.21883      2.74214      7.31871         0.210677     -0.144323      0.146137
      1.03072      7.28164      9.92060        -0.055455     -0.157216      0.009250
      1.77859     10.61072      9.90329        -0.207369     -0.031004     -0.059318
      2.49285      3.05556     11.71089        -0.067993      0.336395     -0.069300
      4.32537      8.96861     11.80044         1.159169     -0.122780     -0.024986
      6.29415      1.54124     13.19467         0.136201      0.384747     -0.336268
      6.26000      4.80334     13.33202         0.144771     -0.163781     -0.050587
      2.82466      1.34219     14.98613        -0.334264      0.681395     -0.264760
      2.73246      4.53994     15.05748         0.468080      0.205684      0.515311
      1.11067      9.20156     16.10717         0.028959     -0.145221     -0.017192
      4.56289      7.57453     17.98900        -0.162099     -0.137059     -0.023790
      4.21809     10.55642     17.14747        -0.039728     -0.086480     -0.037645
 -----------------------------------------------------------------------------------
    total drift:                               -0.068200     -0.056896      0.001907
```

For CO₂ alone:

```
  FREE ENERGIE OF THE ION-ELECTRON SYSTEM (eV)
  ---------------------------------------------------
  free  energy   TOTEN  =       -25.19075556 eV

  energy  without entropy=      -25.19075556  energy(sigma->0) =      -25.19075556
```

So E = −534.3767 − (−508.5013) − (−25.1908) = −0.685 eV, against PET-MAD's −0.801. The largest force on the molecule's atoms is 0.30 eV/Å.

## Result

| Molecule | PET-MAD (eV) | DFT at that geometry, where checked (eV) | Closest contacts (Å) |
| --- | --- | --- | --- |
| H₂O | −1.37 | −1.42 | H–O 1.66, O–Mg 2.02 |
| NH₃ | −1.33 | −1.28 | N–Mg 2.19, H–O 2.43 |
| CO₂ | −0.80 | −0.68 | O–Mg 2.27, C–O 2.76 |
| CO | −0.55 |  | C–Mg 2.38, O–Mg 2.91 |
| H₂O, split | 1.14 |  | H–O 0.97, O–Mg 1.93 |

DFT differs from PET-MAD by −0.05, +0.05 and +0.12 eV. The largest in size, 0.12 eV, is taken as PET-MAD's error bar for the molecules that were checked.

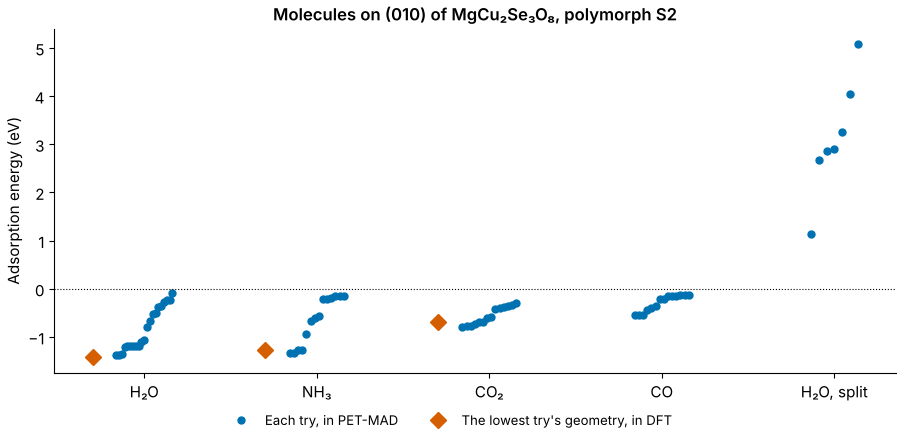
The adsorption energy at the end of each try that counts. Below zero the molecule is bound.

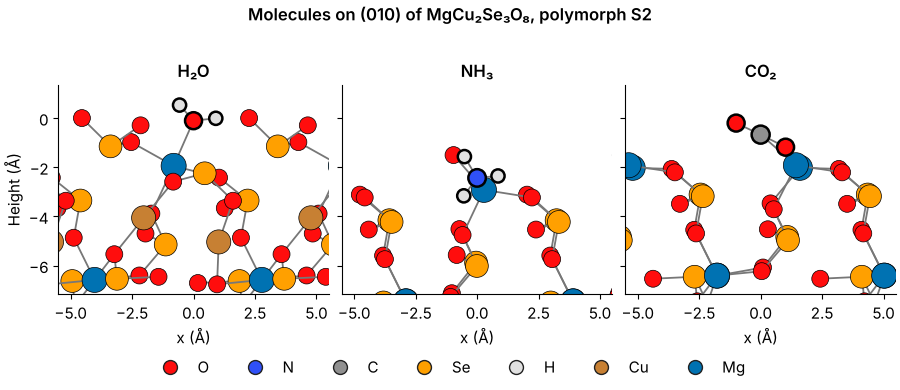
The geometries of the most strongly bound molecules in PET-MAD, seen along y, with a slice of the slab 7.2 Å deep. The molecule's atoms have heavy outlines and are drawn in front, and heights are from the face's outermost atom, which can lie outside the slice.

## Limits

These are static energies at 0 K for one molecule in each cell, with no zero-point energy or entropy. No barrier to splitting was calculated, and a search from random starts can miss the lowest site. Molecules with a spin, such as O₂, were left out, as PET-MAD has none. CO₂ was only started straight, and its lowest try stayed nearly so. Bent and bonded to the face, it might bind far more strongly. Under H₂O an atom of the face moves 1.3 Å. Under CO₂ an atom of the face moves 1.4 Å. Under H₂O, split, an atom of the face moves 1.9 Å.
